# The electronic structure of LuGa2W3, state by state

LuGa2W3 is treated as an alloy, with no charges. A search with a learned interatomic potential found its low states, of which a few were chosen to stand for the rest. The states were relaxed in DFT (VASP 6.6.1, r²SCAN+rVV10, PAW, a cutoff of 600 eV, no spin-orbit coupling and no U), keeping their symmetry. They were picked by the potential's energies, as the lowest states of the close polymorphs and of some unlike ones, so some low states are left out. The relaxations used a coarser k-mesh than the final energies and bands. A structure is given by its space group, its conventional cell in Å and degrees, and one atom of each site, with its Wyckoff position and fractional coordinates. Wave vectors and meshes refer to the primitive cell that was calculated, which isn't always the one printed. An atom's neighbours are those within 1.2 times the distance of its nearest, with each distance scaled by the two atoms' covalent radii, and any within the sum of those radii.

S1, an ordered state, has 24 atoms in the cell that was calculated.
Its relaxation, from the learned potential's structure, with the volume in Å³/atom, the pressure in GPa, the largest force in eV/Å and the energy in meV/atom above the last step's:
17.144 -0.29 0.103 -0.29
17.109 +0.75 0.029 -0.38
17.141 -0.06 0.037 -0.37
17.141 -0.30 0.132 +0.10
17.121 -0.80 0.026 -0.05
16.977 +1.68 0.293 +1.35
17.080 +0.40 0.040 +0.05
17.092 +0.01 0.014 0.00
Relaxed:
P21/m; a 6.568, b 4.408, c 14.264, α 90.0, β 96.6, γ 90.0
Lu 2e 0.213 0.750 0.851
Lu 2e 0.287 0.250 0.149
Ga 2e 0.444 0.250 0.788
Ga 2e 0.465 0.750 0.038
Ga 2e 0.950 0.250 0.788
Ga 2e 0.054 0.750 0.038
W 2e 0.375 0.250 0.499
W 2e 0.662 0.250 0.650
W 2e 0.415 0.750 0.661
W 2e 0.874 0.250 0.498
W 2e 0.162 0.250 0.649
W 2e 0.915 0.750 0.661
Lu has 12 or 14 neighbours at 2.88–3.61 Å (uncounted ones from 3.28); Ga has 9 or 10 neighbours at 2.49–3.33 Å (uncounted ones from 3.24); W has 10 to 14 neighbours at 2.54–3.29 Å (uncounted ones from 3.28).

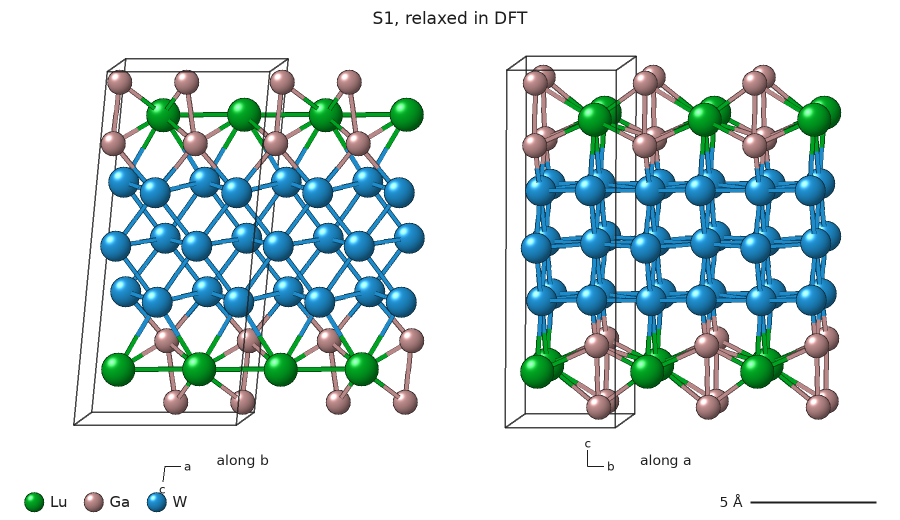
S1, relaxed in DFT, seen along b (left) and along a (right), with its conventional cell outlined.

Volume 17.09 Å³/atom. Energy 0.0 meV/atom above DFT's lowest, where the learned potential had 0.0 above its own lowest of these.
On the final k-mesh, 8×5×3, the largest force is 0.013 eV/Å.
It is a metal, with 0.238 states per eV and atom at the Fermi level, whose weight in the atoms' spheres is 62% W d, 21% Lu d and 4% Ga p.
The relaxation and the bands in r²SCAN+rVV10 took 22337 s on 16 CPU cores (AMD EPYC), not counting earlier runs of it.
The bands nearest the Fermi level, in eV from it:
Γ: -1.19 -1.18 -0.74 -0.66 -0.61 -0.44 -0.40 -0.23 0.17 0.52 0.93 0.94 1.07 1.27 1.46 1.51
Z: -0.94 -0.94 -0.64 -0.64 -0.34 -0.34 -0.24 -0.24 -0.09 -0.09 0.48 0.48 0.58 0.58 1.29 1.29
D: -0.77 -0.77 -0.63 -0.63 -0.33 -0.33 -0.23 -0.23 0.06 0.06 0.47 0.47 0.58 0.58 0.77 0.77
B: -1.22 -0.80 -0.78 -0.74 -0.45 -0.41 -0.41 -0.22 0.17 0.49 0.59 0.94 1.27 1.31 1.46 1.52
A: -1.18 -1.15 -1.14 -1.08 -0.75 -0.48 -0.29 -0.17 0.31 0.31 0.35 0.41 1.21 1.29 1.31 1.34
E: -1.76 -1.76 -1.51 -1.51 -1.34 -1.34 -1.08 -1.08 0.24 0.24 1.03 1.03 1.20 1.20 1.20 1.20
C_2: -1.63 -1.63 -1.59 -1.59 -1.37 -1.37 -1.30 -1.30 0.22 0.22 1.17 1.17 1.20 1.20 1.22 1.22
Y_2: -1.10 -1.07 -0.92 -0.89 -0.76 -0.48 -0.36 -0.24 0.20 0.32 0.47 0.54 0.82 0.93 1.20 1.26
0.1 of the way from Γ to Z: -1.22 -1.16 -0.92 -0.67 -0.59 -0.45 -0.32 -0.23 0.00 0.65 0.91 0.97 1.07 1.37 1.39 1.49
0.2 of the way from Γ to Z: -1.23 -1.21 -1.10 -0.67 -0.57 -0.48 -0.28 -0.23 -0.10 0.69 0.89 1.06 1.21 1.32 1.40 1.57
0.3 of the way from Γ to Z: -1.30 -1.21 -1.06 -0.80 -0.66 -0.52 -0.30 -0.10 0.10 0.67 0.91 1.09 1.10 1.30 1.50 1.55
0.4 of the way from Γ to Z: -1.23 -1.09 -1.05 -1.05 -0.80 -0.54 -0.30 0.13 0.33 0.71 0.94 0.97 1.03 1.16 1.36 1.43
0.5 of the way from Γ to Z: -1.28 -1.03 -0.95 -0.85 -0.81 -0.52 -0.40 0.21 0.58 0.73 0.76 0.95 1.00 1.10 1.14 1.40
0.6 of the way from Γ to Z: -1.20 -0.97 -0.75 -0.67 -0.63 -0.59 -0.44 0.08 0.43 0.64 0.85 0.90 0.91 1.16 1.24 1.32
0.7 of the way from Γ to Z: -1.02 -0.97 -0.88 -0.47 -0.47 -0.44 -0.33 -0.20 0.18 0.48 0.70 0.73 1.15 1.19 1.21 1.26
0.8 of the way from Γ to Z: -1.03 -0.83 -0.80 -0.50 -0.36 -0.32 -0.28 -0.21 -0.02 0.27 0.53 0.69 0.72 0.93 1.13 1.35
0.9 of the way from Γ to Z: -0.90 -0.76 -0.69 -0.68 -0.28 -0.28 -0.24 -0.23 -0.12 0.06 0.44 0.44 0.65 0.76 1.19 1.25
0.1 of the way from Z to D: -0.94 -0.94 -0.64 -0.64 -0.34 -0.34 -0.24 -0.24 -0.08 -0.08 0.48 0.48 0.58 0.58 1.27 1.27
0.2 of the way from Z to D: -0.93 -0.93 -0.64 -0.64 -0.34 -0.34 -0.24 -0.24 -0.08 -0.08 0.48 0.48 0.58 0.58 1.24 1.24
0.3 of the way from Z to D: -0.91 -0.91 -0.64 -0.64 -0.34 -0.34 -0.24 -0.24 -0.07 -0.07 0.48 0.48 0.58 0.58 1.18 1.18
0.4 of the way from Z to D: -0.89 -0.89 -0.63 -0.63 -0.34 -0.34 -0.24 -0.24 -0.06 -0.06 0.48 0.48 0.58 0.58 1.10 1.10
0.5 of the way from Z to D: -0.86 -0.86 -0.63 -0.63 -0.34 -0.34 -0.24 -0.24 -0.04 -0.04 0.48 0.48 0.58 0.58 1.03 1.03
0.6 of the way from Z to D: -0.83 -0.83 -0.63 -0.63 -0.34 -0.34 -0.24 -0.24 -0.01 -0.01 0.48 0.48 0.58 0.58 0.95 0.95
0.7 of the way from Z to D: -0.81 -0.81 -0.63 -0.63 -0.33 -0.33 -0.24 -0.24 0.01 0.01 0.47 0.47 0.58 0.58 0.88 0.88
0.8 of the way from Z to D: -0.79 -0.79 -0.63 -0.63 -0.33 -0.33 -0.23 -0.23 0.03 0.03 0.47 0.47 0.58 0.58 0.82 0.82
0.9 of the way from Z to D: -0.78 -0.78 -0.63 -0.63 -0.33 -0.33 -0.23 -0.23 0.05 0.05 0.47 0.47 0.58 0.58 0.78 0.78
0.1 of the way from D to B: -0.78 -0.69 -0.68 -0.63 -0.29 -0.25 -0.25 -0.23 -0.07 0.20 0.45 0.45 0.64 0.70 0.76 0.91
0.2 of the way from D to B: -0.84 -0.81 -0.64 -0.43 -0.36 -0.31 -0.27 -0.21 -0.14 0.31 0.58 0.70 0.72 0.75 0.93 1.09
0.3 of the way from D to B: -0.98 -0.95 -0.48 -0.46 -0.45 -0.42 -0.33 -0.29 0.02 0.41 0.74 0.77 0.92 1.21 1.23 1.25
0.4 of the way from D to B: -1.15 -0.90 -0.75 -0.64 -0.63 -0.44 -0.21 -0.20 0.36 0.49 0.87 0.89 1.03 1.14 1.15 1.27
0.5 of the way from D to B: -1.19 -1.03 -0.89 -0.85 -0.83 -0.52 -0.10 -0.09 0.54 0.70 0.74 0.95 1.02 1.09 1.21 1.39
0.6 of the way from D to B: -1.21 -1.11 -1.09 -0.90 -0.83 -0.54 -0.21 -0.01 0.31 0.82 0.84 1.00 1.12 1.18 1.24 1.54
0.7 of the way from D to B: -1.25 -1.21 -0.95 -0.88 -0.59 -0.52 -0.46 0.01 0.07 0.79 0.86 0.98 1.24 1.31 1.44 1.50
0.8 of the way from D to B: -1.21 -1.12 -1.07 -0.68 -0.64 -0.49 -0.33 -0.13 -0.02 0.72 0.82 0.91 1.28 1.38 1.43 1.60
0.9 of the way from D to B: -1.21 -0.92 -0.88 -0.76 -0.47 -0.46 -0.30 -0.20 0.03 0.56 0.74 0.92 1.21 1.37 1.50 1.51
0.1 of the way from B to Γ: -1.16 -0.84 -0.74 -0.74 -0.45 -0.43 -0.40 -0.22 0.17 0.49 0.62 0.94 1.22 1.35 1.46 1.50
0.2 of the way from B to Γ: -1.07 -0.91 -0.74 -0.71 -0.49 -0.44 -0.40 -0.22 0.17 0.49 0.69 0.93 1.14 1.39 1.47 1.48
0.3 of the way from B to Γ: -0.99 -0.97 -0.74 -0.68 -0.54 -0.45 -0.43 -0.22 0.17 0.52 0.77 0.93 1.05 1.40 1.45 1.49
0.4 of the way from B to Γ: -1.05 -0.91 -0.74 -0.67 -0.58 -0.47 -0.44 -0.22 0.17 0.56 0.86 0.93 0.96 1.37 1.45 1.51
0.5 of the way from B to Γ: -1.12 -0.87 -0.74 -0.68 -0.59 -0.51 -0.44 -0.22 0.17 0.61 0.86 0.93 0.96 1.34 1.46 1.52
0.6 of the way from B to Γ: -1.19 -0.89 -0.74 -0.67 -0.58 -0.53 -0.44 -0.23 0.17 0.66 0.78 0.93 1.03 1.30 1.47 1.51
0.7 of the way from B to Γ: -1.22 -0.95 -0.74 -0.65 -0.60 -0.51 -0.44 -0.23 0.17 0.65 0.78 0.93 1.09 1.27 1.49 1.49
0.8 of the way from B to Γ: -1.22 -1.03 -0.74 -0.65 -0.61 -0.46 -0.44 -0.23 0.17 0.58 0.84 0.93 1.11 1.26 1.48 1.50
0.9 of the way from B to Γ: -1.22 -1.11 -0.74 -0.66 -0.61 -0.44 -0.42 -0.23 0.17 0.54 0.90 0.94 1.09 1.27 1.46 1.50
0.1 of the way from Γ to A: -1.20 -1.17 -0.76 -0.71 -0.62 -0.43 -0.40 -0.24 0.20 0.50 0.93 0.94 1.04 1.26 1.47 1.51
0.2 of the way from Γ to A: -1.21 -1.15 -0.83 -0.80 -0.66 -0.43 -0.37 -0.27 0.29 0.45 0.89 0.96 1.04 1.20 1.49 1.55
0.3 of the way from Γ to A: -1.21 -1.11 -0.91 -0.89 -0.71 -0.46 -0.35 -0.33 0.37 0.41 0.77 0.98 1.02 1.19 1.53 1.54
0.4 of the way from Γ to A: -1.21 -1.09 -0.99 -0.94 -0.78 -0.53 -0.40 -0.34 0.29 0.56 0.63 0.98 1.00 1.18 1.52 1.57
0.5 of the way from Γ to A: -1.21 -1.12 -0.93 -0.93 -0.86 -0.62 -0.49 -0.34 0.22 0.53 0.73 0.91 1.01 1.06 1.49 1.51
0.6 of the way from Γ to A: -1.27 -1.16 -0.97 -0.86 -0.72 -0.70 -0.60 -0.33 0.12 0.52 0.83 0.89 0.90 1.02 1.36 1.46
0.7 of the way from Γ to A: -1.29 -1.19 -1.01 -0.90 -0.73 -0.66 -0.47 -0.31 0.00 0.50 0.74 0.81 1.02 1.06 1.20 1.44
0.8 of the way from Γ to A: -1.31 -1.21 -1.02 -0.89 -0.87 -0.55 -0.29 -0.21 -0.11 0.40 0.60 0.86 0.93 1.12 1.29 1.43
0.9 of the way from Γ to A: -1.32 -1.17 -1.05 -1.01 -0.80 -0.48 -0.30 -0.16 0.06 0.32 0.48 0.60 1.13 1.17 1.38 1.39
0.1 of the way from A to E: -1.27 -1.24 -1.12 -1.07 -0.68 -0.42 -0.20 -0.16 0.08 0.18 0.56 0.58 1.18 1.27 1.35 1.36
0.2 of the way from A to E: -1.40 -1.38 -1.09 -1.06 -0.56 -0.36 -0.29 -0.18 0.06 0.26 0.73 0.77 1.10 1.13 1.43 1.45
0.3 of the way from A to E: -1.48 -1.31 -1.07 -1.04 -0.66 -0.58 -0.34 -0.16 0.32 0.46 0.72 0.78 0.92 0.95 1.39 1.42
0.4 of the way from A to E: -1.45 -1.23 -1.05 -1.03 -0.93 -0.88 -0.28 -0.12 0.46 0.46 0.56 0.68 0.71 0.75 1.33 1.36
0.5 of the way from A to E: -1.39 -1.22 -1.16 -1.15 -1.04 -1.04 -0.40 -0.34 0.19 0.32 0.50 0.54 0.81 0.90 1.34 1.36
0.6 of the way from A to E: -1.36 -1.35 -1.31 -1.18 -1.10 -1.08 -0.74 -0.74 0.12 0.25 0.51 0.52 0.99 1.09 1.33 1.35
0.7 of the way from A to E: -1.47 -1.40 -1.33 -1.32 -1.22 -1.21 -1.04 -0.97 0.12 0.18 0.63 0.67 1.08 1.15 1.34 1.35
0.8 of the way from A to E: -1.60 -1.58 -1.47 -1.43 -1.33 -1.32 -1.10 -1.01 0.17 0.18 0.79 0.85 1.12 1.12 1.30 1.37
0.9 of the way from A to E: -1.72 -1.69 -1.54 -1.48 -1.34 -1.34 -1.09 -1.05 0.22 0.22 0.93 1.01 1.12 1.14 1.23 1.32
0.1 of the way from E to Z: -1.65 -1.65 -1.55 -1.55 -1.30 -1.30 -1.08 -1.08 0.27 0.27 1.03 1.03 1.06 1.06 1.25 1.25
0.2 of the way from E to Z: -1.59 -1.59 -1.48 -1.48 -1.21 -1.21 -1.07 -1.07 0.32 0.32 0.90 0.90 1.03 1.03 1.22 1.22
0.3 of the way from E to Z: -1.56 -1.56 -1.35 -1.35 -1.10 -1.10 -1.03 -1.03 0.35 0.35 0.77 0.77 1.05 1.05 1.19 1.19
0.4 of the way from E to Z: -1.45 -1.45 -1.25 -1.25 -0.96 -0.96 -0.92 -0.92 0.27 0.27 0.76 0.76 1.06 1.06 1.23 1.23
0.5 of the way from E to Z: -1.31 -1.31 -1.13 -1.13 -0.80 -0.80 -0.77 -0.77 0.09 0.09 0.78 0.78 1.07 1.07 1.32 1.32
0.6 of the way from E to Z: -1.14 -1.14 -1.00 -1.00 -0.63 -0.63 -0.59 -0.59 -0.10 -0.10 0.74 0.74 1.10 1.10 1.39 1.39
0.7 of the way from E to Z: -0.95 -0.95 -0.86 -0.86 -0.48 -0.48 -0.43 -0.43 -0.26 -0.26 0.64 0.64 1.08 1.08 1.25 1.25
0.8 of the way from E to Z: -0.81 -0.81 -0.74 -0.74 -0.46 -0.46 -0.35 -0.35 -0.20 -0.20 0.52 0.52 0.91 0.91 1.24 1.24
0.9 of the way from E to Z: -0.83 -0.83 -0.66 -0.66 -0.41 -0.41 -0.27 -0.27 -0.09 -0.09 0.45 0.45 0.71 0.71 1.27 1.27
0.1 of the way from Z to C_2: -0.84 -0.84 -0.66 -0.66 -0.41 -0.41 -0.26 -0.26 -0.10 -0.10 0.45 0.45 0.71 0.71 1.28 1.28
0.2 of the way from Z to C_2: -0.81 -0.81 -0.73 -0.73 -0.46 -0.46 -0.33 -0.33 -0.20 -0.20 0.52 0.52 0.91 0.91 1.27 1.27
0.3 of the way from Z to C_2: -0.95 -0.95 -0.84 -0.84 -0.46 -0.46 -0.43 -0.43 -0.28 -0.28 0.64 0.64 1.10 1.10 1.29 1.29
0.4 of the way from Z to C_2: -1.13 -1.13 -0.97 -0.97 -0.62 -0.62 -0.58 -0.58 -0.13 -0.13 0.74 0.74 1.17 1.17 1.40 1.40
0.5 of the way from Z to C_2: -1.29 -1.29 -1.10 -1.10 -0.81 -0.81 -0.76 -0.76 0.05 0.05 0.80 0.80 1.17 1.17 1.39 1.39
0.6 of the way from Z to C_2: -1.43 -1.43 -1.23 -1.23 -0.99 -0.99 -0.94 -0.94 0.22 0.22 0.79 0.79 1.16 1.16 1.34 1.34
0.7 of the way from Z to C_2: -1.52 -1.52 -1.34 -1.34 -1.14 -1.14 -1.11 -1.11 0.31 0.31 0.79 0.79 1.16 1.16 1.33 1.33
0.8 of the way from Z to C_2: -1.58 -1.58 -1.45 -1.45 -1.25 -1.25 -1.24 -1.24 0.30 0.30 0.88 0.88 1.17 1.17 1.35 1.35
0.9 of the way from Z to C_2: -1.62 -1.62 -1.54 -1.54 -1.33 -1.33 -1.29 -1.29 0.24 0.24 1.03 1.03 1.19 1.19 1.34 1.34
0.1 of the way from C_2 to Y_2: -1.66 -1.58 -1.57 -1.52 -1.37 -1.37 -1.34 -1.24 0.21 0.21 1.03 1.05 1.11 1.22 1.33 1.34
0.2 of the way from C_2 to Y_2: -1.61 -1.51 -1.47 -1.47 -1.38 -1.34 -1.33 -1.17 0.17 0.20 0.88 0.92 1.05 1.15 1.44 1.46
0.3 of the way from C_2 to Y_2: -1.49 -1.42 -1.35 -1.34 -1.29 -1.25 -1.23 -1.10 0.10 0.18 0.78 0.84 1.05 1.12 1.43 1.50
0.4 of the way from C_2 to Y_2: -1.48 -1.37 -1.27 -1.21 -1.16 -1.07 -0.87 -0.85 0.02 0.13 0.77 0.81 1.10 1.13 1.24 1.29
0.5 of the way from C_2 to Y_2: -1.46 -1.29 -1.13 -1.10 -1.06 -1.05 -0.49 -0.42 0.02 0.09 0.82 0.85 1.06 1.07 1.18 1.24
0.6 of the way from C_2 to Y_2: -1.49 -1.24 -1.02 -0.99 -0.97 -0.93 -0.39 -0.26 0.31 0.32 0.74 0.79 1.07 1.09 1.27 1.31
0.7 of the way from C_2 to Y_2: -1.50 -1.30 -0.95 -0.92 -0.84 -0.72 -0.41 -0.32 0.61 0.62 0.64 0.74 1.02 1.08 1.37 1.40
0.8 of the way from C_2 to Y_2: -1.37 -1.35 -0.89 -0.87 -0.78 -0.54 -0.39 -0.37 0.52 0.56 0.67 0.71 0.83 0.93 1.26 1.33
0.9 of the way from C_2 to Y_2: -1.19 -1.16 -0.90 -0.87 -0.76 -0.46 -0.40 -0.29 0.30 0.42 0.53 0.58 0.81 0.91 1.21 1.28
0.1 of the way from Y_2 to Γ: -1.19 -0.96 -0.94 -0.90 -0.76 -0.49 -0.35 -0.24 0.25 0.25 0.38 0.72 0.76 1.04 1.12 1.26
0.2 of the way from Y_2 to Γ: -1.28 -0.99 -0.92 -0.84 -0.74 -0.53 -0.35 -0.18 0.00 0.36 0.50 0.59 0.96 1.00 1.20 1.23
0.3 of the way from Y_2 to Γ: -1.33 -1.05 -0.92 -0.71 -0.68 -0.57 -0.36 -0.23 -0.06 0.48 0.49 0.67 0.76 1.20 1.22 1.37
0.4 of the way from Y_2 to Γ: -1.31 -1.12 -0.89 -0.69 -0.60 -0.47 -0.44 -0.35 0.09 0.39 0.49 0.69 0.84 1.27 1.28 1.51
0.5 of the way from Y_2 to Γ: -1.28 -1.12 -0.83 -0.74 -0.61 -0.49 -0.37 -0.29 0.18 0.32 0.41 0.80 0.97 1.21 1.38 1.56
0.6 of the way from Y_2 to Γ: -1.28 -1.04 -0.82 -0.74 -0.72 -0.40 -0.36 -0.22 0.17 0.27 0.52 0.93 1.06 1.10 1.50 1.61
0.7 of the way from Y_2 to Γ: -1.29 -0.95 -0.88 -0.76 -0.69 -0.37 -0.33 -0.26 0.23 0.25 0.69 1.01 1.02 1.13 1.53 1.59
0.8 of the way from Y_2 to Γ: -1.28 -0.99 -0.81 -0.76 -0.65 -0.40 -0.33 -0.27 0.20 0.38 0.85 0.96 1.02 1.23 1.49 1.53
0.9 of the way from Y_2 to Γ: -1.24 -1.09 -0.74 -0.71 -0.62 -0.43 -0.38 -0.24 0.17 0.48 0.94 0.94 1.02 1.28 1.48 1.49
The density of states per eV and atom, smeared by 0.1 eV, against the energy in eV from the Fermi level. An orbital's share counts only what lies in the atoms' spheres. Energies with no states are left out. Columns: total, Ga s, Ga p, Lu d, Lu f, W s, W d.
-8.0: 0.17 0.06 0.00 0.00 0.00 0.02 0.00
-7.8: 0.23 0.08 0.01 0.01 0.00 0.03 0.01
-7.6: 0.24 0.08 0.01 0.01 0.00 0.03 0.01
-7.4: 0.16 0.05 0.00 0.00 0.00 0.02 0.01
-7.2: 0.15 0.04 0.00 0.00 0.00 0.02 0.01
-7.0: 0.15 0.04 0.00 0.00 0.00 0.03 0.01
-6.8: 0.18 0.04 0.01 0.00 0.00 0.03 0.01
-6.6: 0.23 0.05 0.01 0.01 0.00 0.04 0.02
-6.4: 0.20 0.03 0.01 0.00 0.00 0.04 0.02
-6.2: 0.21 0.03 0.01 0.00 0.00 0.04 0.03
-6.0: 0.27 0.02 0.01 0.00 0.01 0.06 0.05
-5.8: 0.34 0.02 0.01 0.00 0.01 0.06 0.08
-5.6: 0.43 0.02 0.01 0.01 0.03 0.07 0.10
-5.4: 0.85 0.03 0.02 0.01 0.34 0.08 0.13
-5.2: 6.68 0.02 0.02 0.01 6.15 0.06 0.15
-5.0: 5.22 0.02 0.02 0.01 4.67 0.06 0.17
-4.8: 0.73 0.02 0.02 0.01 0.19 0.05 0.19
-4.6: 0.68 0.02 0.02 0.01 0.04 0.05 0.23
-4.4: 0.65 0.02 0.02 0.01 0.02 0.05 0.23
-4.2: 0.43 0.02 0.01 0.01 0.01 0.03 0.16
-4.0: 0.50 0.02 0.02 0.01 0.01 0.02 0.16
-3.8: 0.44 0.01 0.02 0.01 0.01 0.01 0.17
-3.6: 0.53 0.01 0.02 0.01 0.00 0.01 0.24
-3.4: 0.66 0.01 0.02 0.01 0.00 0.01 0.30
-3.2: 0.74 0.01 0.03 0.02 0.00 0.01 0.33
-3.0: 0.81 0.01 0.04 0.02 0.00 0.00 0.37
-2.8: 1.05 0.01 0.05 0.03 0.00 0.01 0.46
-2.6: 1.04 0.01 0.05 0.04 0.00 0.01 0.44
-2.4: 0.99 0.01 0.05 0.04 0.00 0.01 0.41
-2.2: 0.93 0.01 0.04 0.04 0.00 0.01 0.39
-2.0: 1.01 0.01 0.05 0.05 0.00 0.01 0.40
-1.8: 0.94 0.01 0.04 0.04 0.00 0.01 0.40
-1.6: 0.82 0.01 0.04 0.05 0.00 0.01 0.33
-1.4: 0.69 0.01 0.03 0.05 0.00 0.01 0.27
-1.2: 0.70 0.01 0.03 0.06 0.00 0.01 0.26
-1.0: 0.67 0.01 0.03 0.05 0.00 0.01 0.25
-0.8: 0.51 0.00 0.02 0.04 0.00 0.01 0.20
-0.6: 0.42 0.00 0.01 0.03 0.00 0.00 0.16
-0.4: 0.38 0.00 0.01 0.03 0.00 0.00 0.16
-0.2: 0.29 0.00 0.01 0.03 0.00 0.00 0.11
0.0: 0.22 0.00 0.01 0.03 0.00 0.00 0.08
0.2: 0.29 0.01 0.01 0.04 0.00 0.00 0.11
0.4: 0.32 0.01 0.01 0.04 0.00 0.01 0.12
0.6: 0.39 0.01 0.01 0.04 0.00 0.01 0.18
0.8: 0.51 0.02 0.01 0.05 0.00 0.01 0.25
1.0: 0.63 0.02 0.02 0.05 0.00 0.01 0.32
1.2: 0.62 0.02 0.02 0.06 0.00 0.01 0.30
1.4: 0.64 0.03 0.02 0.06 0.00 0.01 0.32
1.6: 0.69 0.04 0.02 0.07 0.00 0.01 0.35
1.8: 0.75 0.04 0.02 0.08 0.00 0.01 0.38
2.0: 0.76 0.04 0.02 0.08 0.00 0.01 0.39
2.2: 0.82 0.05 0.02 0.10 0.00 0.01 0.41
2.4: 0.90 0.06 0.02 0.13 0.00 0.01 0.43
2.6: 0.98 0.08 0.02 0.14 0.01 0.01 0.47
2.8: 0.89 0.06 0.02 0.12 0.00 0.01 0.45
3.0: 1.08 0.06 0.02 0.12 0.00 0.02 0.62
3.2: 0.96 0.06 0.02 0.11 0.00 0.02 0.57
3.4: 1.10 0.05 0.02 0.16 0.00 0.02 0.62
3.6: 1.11 0.06 0.02 0.18 0.00 0.02 0.60
3.8: 0.90 0.06 0.02 0.16 0.00 0.02 0.43
4.0: 0.87 0.07 0.02 0.20 0.01 0.02 0.36
4.2: 0.64 0.07 0.02 0.15 0.00 0.02 0.25
4.4: 0.53 0.07 0.02 0.12 0.00 0.01 0.19
4.6: 0.58 0.09 0.02 0.16 0.00 0.01 0.21
4.8: 0.62 0.10 0.02 0.15 0.00 0.01 0.23
5.0: 0.55 0.12 0.02 0.14 0.00 0.01 0.18
5.2: 0.61 0.20 0.02 0.18 0.01 0.01 0.19
5.4: 0.53 0.23 0.02 0.15 0.00 0.01 0.16
5.6: 0.51 0.40 0.02 0.13 0.00 0.01 0.14
5.8: 0.54 0.91 0.02 0.15 0.01 0.01 0.13

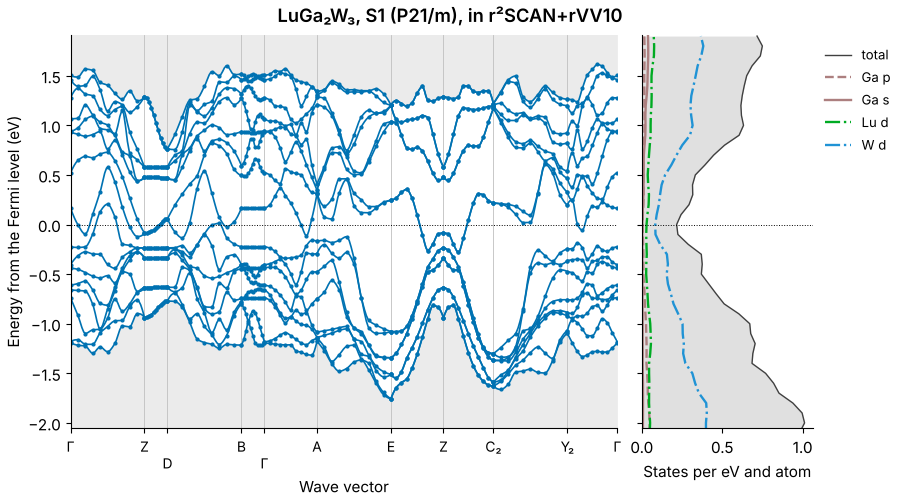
Bands and density of states of S1, in its cell of 24 atoms. It is a metal. Dots are calculated levels and lines join them in order of energy; only 16 bands round the Fermi level were kept, and any others lie in the grey areas.

S2, an ordered state, has 24 atoms in the cell that was calculated.
Its relaxation, from the learned potential's structure, with the volume in Å³/atom, the pressure in GPa, the largest force in eV/Å and the energy in meV/atom above the last step's:
17.251 -1.59 0.224 +2.11
17.097 +0.11 0.056 +0.72
17.101 -0.04 0.004 +0.70
17.101 +0.03 0.090 +0.04
17.111 -0.21 0.013 -0.01
17.094 -0.01 0.013 0.00
Relaxed:
Cmcm; a 4.403, b 28.376, c 6.568, α 90.0, β 90.0, γ 90.0
Lu 4c 0.000 0.825 0.250
Lu 4c 0.500 0.675 0.250
Ga 8f 0.500 0.856 0.497
Ga 8f 0.500 0.769 0.545
W 4b 0.500 0.000 0.500
W 8f 0.000 0.920 0.500
W 4c 0.000 0.000 0.250
W 4c 0.500 0.925 0.250
W 4c 0.000 0.575 0.250
Lu has 12 or 14 neighbours at 2.88–3.60 Å (uncounted ones from 3.29); Ga has 9 or 10 neighbours at 2.49–3.33 Å (uncounted ones from 3.24); W has 10 to 14 neighbours at 2.54–3.29 Å (uncounted ones from 3.28).

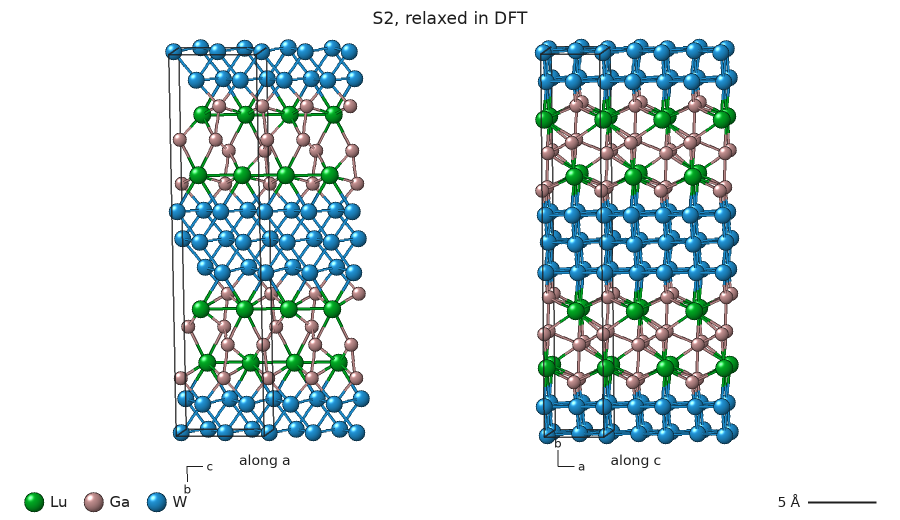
S2, relaxed in DFT, seen along a (left) and along c (right), with its conventional cell outlined.

Volume 17.09 Å³/atom. Energy +1.1 meV/atom above DFT's lowest, where the learned potential had +1.7 above its own lowest of these.
On the final k-mesh, 8×5×3, the largest force is 0.014 eV/Å.
It is a metal, with 0.270 states per eV and atom at the Fermi level, whose weight in the atoms' spheres is 63% W d, 18% Lu d, 5% Ga p and 3% Ga s.
The relaxation and the bands in r²SCAN+rVV10 took 10182 s on 60 CPU cores (AMD EPYC).
The bands nearest the Fermi level, in eV from it:
Γ: -1.10 -0.70 -0.70 -0.58 -0.52 -0.24 -0.24 -0.06 0.57 0.57 1.22 1.43 1.46 1.47 1.58 1.58
Y: -0.95 -0.94 -0.93 -0.78 -0.53 -0.46 -0.24 0.41 0.46 0.60 0.87 1.21 1.28 1.33 1.38 1.39
C_0: -0.84 -0.82 -0.72 -0.58 -0.48 -0.17 -0.11 0.06 0.23 0.24 0.39 0.39 0.58 0.70 1.33 1.37
SIGMA_0: -0.84 -0.82 -0.72 -0.58 -0.48 -0.17 -0.11 0.06 0.23 0.24 0.39 0.39 0.58 0.70 1.33 1.37
Z: -1.16 -0.86 -0.86 -0.65 -0.65 -0.28 -0.28 0.04 0.04 0.59 0.59 0.78 0.78 1.33 1.33 1.73
A_0: -1.78 -1.52 -1.52 -1.39 -1.39 -1.17 -1.17 0.20 0.20 0.95 0.95 1.07 1.07 1.31 1.31 1.59
E_0: -1.78 -1.52 -1.52 -1.39 -1.39 -1.17 -1.17 0.20 0.20 0.95 0.95 1.07 1.07 1.31 1.31 1.59
T: -1.24 -1.08 -1.08 -0.83 -0.83 0.19 0.19 0.25 0.25 0.30 0.30 1.18 1.18 1.33 1.33 1.52
S: -0.84 -0.82 -0.74 -0.57 -0.50 -0.15 -0.11 0.08 0.09 0.37 0.39 0.39 0.59 0.81 1.15 1.42
R: -1.76 -1.57 -1.57 -1.33 -1.33 -1.20 -1.20 0.19 0.19 0.96 0.96 1.08 1.08 1.29 1.29 1.56
0.5 of the way from Γ to Y: -1.08 -0.85 -0.73 -0.56 -0.53 -0.43 -0.24 0.04 0.68 0.75 0.89 1.07 1.38 1.43 1.45 1.57
0.5 of the way from Y to C_0: -1.08 -0.92 -0.87 -0.78 -0.78 -0.31 0.19 0.26 0.59 0.63 0.96 1.09 1.16 1.29 1.29 1.56
0.5 of the way from SIGMA_0 to Γ: -1.24 -0.94 -0.87 -0.73 -0.69 -0.30 -0.14 0.68 0.70 0.94 1.03 1.08 1.20 1.24 1.39 1.49
0.5 of the way from Γ to Z: -1.06 -1.04 -0.60 -0.51 -0.47 -0.36 -0.28 0.03 0.05 0.10 0.41 1.22 1.41 1.59 1.65 1.74
0.5 of the way from Z to A_0: -1.31 -1.18 -1.18 -1.14 -1.14 -0.44 -0.44 0.24 0.24 0.37 0.37 0.89 0.89 1.32 1.32 1.57
0.5 of the way from E_0 to T: -1.39 -1.09 -1.09 -1.02 -1.02 -0.50 -0.50 0.02 0.02 0.89 0.89 1.12 1.12 1.24 1.24 1.61
0.5 of the way from T to Y: -1.08 -0.99 -0.94 -0.94 -0.50 -0.37 -0.24 0.16 0.67 0.75 0.77 0.80 0.95 1.32 1.36 1.42
0.5 of the way from Γ to S: -1.25 -0.93 -0.87 -0.76 -0.71 -0.31 -0.07 0.57 0.75 0.93 0.95 1.11 1.18 1.26 1.46 1.46
0.5 of the way from S to R: -1.36 -1.18 -1.01 -0.99 -0.94 -0.89 -0.56 0.11 0.30 0.36 0.81 1.04 1.10 1.27 1.39 1.42
0.5 of the way from R to Z: -1.33 -1.14 -1.14 -1.11 -1.11 -0.42 -0.42 0.20 0.20 0.44 0.44 0.92 0.92 1.32 1.32 1.56
0.5 of the way from Z to T: -1.12 -0.99 -0.99 -0.81 -0.81 0.00 0.00 0.14 0.14 0.40 0.40 1.04 1.04 1.21 1.21 1.81
The density of states per eV and atom, smeared by 0.1 eV, against the energy in eV from the Fermi level. An orbital's share counts only what lies in the atoms' spheres. Energies with no states are left out. Columns: total, Ga s, Ga p, Lu d, Lu f, W s, W d.
-8.0: 0.16 0.05 0.00 0.00 0.00 0.02 0.00
-7.8: 0.25 0.09 0.01 0.01 0.00 0.03 0.01
-7.6: 0.21 0.07 0.01 0.01 0.00 0.02 0.01
-7.4: 0.18 0.06 0.00 0.00 0.00 0.02 0.01
-7.2: 0.13 0.04 0.00 0.00 0.00 0.02 0.01
-7.0: 0.15 0.04 0.00 0.00 0.00 0.02 0.01
-6.8: 0.22 0.05 0.01 0.00 0.00 0.04 0.02
-6.6: 0.23 0.05 0.01 0.00 0.00 0.04 0.02
-6.4: 0.16 0.03 0.01 0.00 0.00 0.03 0.02
-6.2: 0.21 0.03 0.01 0.00 0.00 0.04 0.03
-6.0: 0.28 0.02 0.01 0.00 0.01 0.06 0.05
-5.8: 0.39 0.02 0.01 0.00 0.01 0.07 0.09
-5.6: 0.45 0.02 0.01 0.01 0.04 0.07 0.10
-5.4: 1.13 0.03 0.02 0.01 0.61 0.08 0.13
-5.2: 8.02 0.02 0.02 0.01 7.51 0.06 0.14
-5.0: 3.75 0.02 0.02 0.01 3.19 0.06 0.18
-4.8: 0.72 0.02 0.02 0.01 0.12 0.05 0.21
-4.6: 0.68 0.02 0.02 0.01 0.03 0.06 0.24
-4.4: 0.53 0.02 0.02 0.01 0.02 0.04 0.19
-4.2: 0.44 0.02 0.02 0.01 0.01 0.02 0.15
-4.0: 0.50 0.02 0.02 0.01 0.01 0.02 0.17
-3.8: 0.52 0.02 0.02 0.01 0.01 0.01 0.20
-3.6: 0.56 0.01 0.02 0.01 0.00 0.01 0.26
-3.4: 0.61 0.01 0.02 0.01 0.00 0.01 0.28
-3.2: 0.78 0.01 0.04 0.02 0.00 0.00 0.35
-3.0: 0.90 0.01 0.04 0.02 0.00 0.01 0.41
-2.8: 1.01 0.01 0.05 0.03 0.00 0.01 0.44
-2.6: 1.00 0.01 0.05 0.04 0.00 0.01 0.43
-2.4: 0.98 0.01 0.05 0.04 0.00 0.01 0.39
-2.2: 0.99 0.01 0.05 0.05 0.00 0.01 0.40
-2.0: 0.97 0.01 0.05 0.05 0.00 0.01 0.40
-1.8: 0.88 0.01 0.04 0.05 0.00 0.01 0.38
-1.6: 0.80 0.01 0.03 0.04 0.00 0.01 0.31
-1.4: 0.73 0.01 0.03 0.05 0.00 0.01 0.26
-1.2: 0.69 0.01 0.03 0.05 0.00 0.01 0.25
-1.0: 0.69 0.01 0.03 0.05 0.00 0.01 0.28
-0.8: 0.57 0.00 0.02 0.04 0.00 0.01 0.24
-0.6: 0.36 0.00 0.01 0.03 0.00 0.00 0.15
-0.4: 0.26 0.00 0.01 0.02 0.00 0.00 0.10
-0.2: 0.27 0.00 0.01 0.03 0.00 0.00 0.11
0.0: 0.25 0.01 0.01 0.03 0.00 0.00 0.10
0.2: 0.31 0.01 0.01 0.04 0.00 0.00 0.12
0.4: 0.35 0.01 0.01 0.04 0.00 0.01 0.15
0.6: 0.42 0.01 0.01 0.04 0.00 0.01 0.20
0.8: 0.47 0.01 0.01 0.05 0.00 0.01 0.22
1.0: 0.55 0.02 0.01 0.05 0.00 0.01 0.27
1.2: 0.62 0.02 0.01 0.06 0.00 0.01 0.31
1.4: 0.70 0.04 0.02 0.07 0.00 0.01 0.35
1.6: 0.71 0.05 0.02 0.08 0.00 0.01 0.34
1.8: 0.79 0.04 0.02 0.08 0.00 0.01 0.41
2.0: 0.80 0.04 0.02 0.09 0.00 0.01 0.42
2.2: 0.80 0.05 0.02 0.11 0.00 0.01 0.38
2.4: 0.88 0.05 0.02 0.12 0.00 0.01 0.43
2.6: 0.90 0.07 0.02 0.13 0.01 0.01 0.43
2.8: 0.95 0.06 0.02 0.12 0.00 0.01 0.51
3.0: 1.04 0.06 0.02 0.12 0.00 0.02 0.58
3.2: 1.16 0.06 0.02 0.13 0.00 0.02 0.70
3.4: 1.15 0.06 0.02 0.16 0.00 0.02 0.66
3.6: 1.06 0.06 0.02 0.17 0.00 0.02 0.56

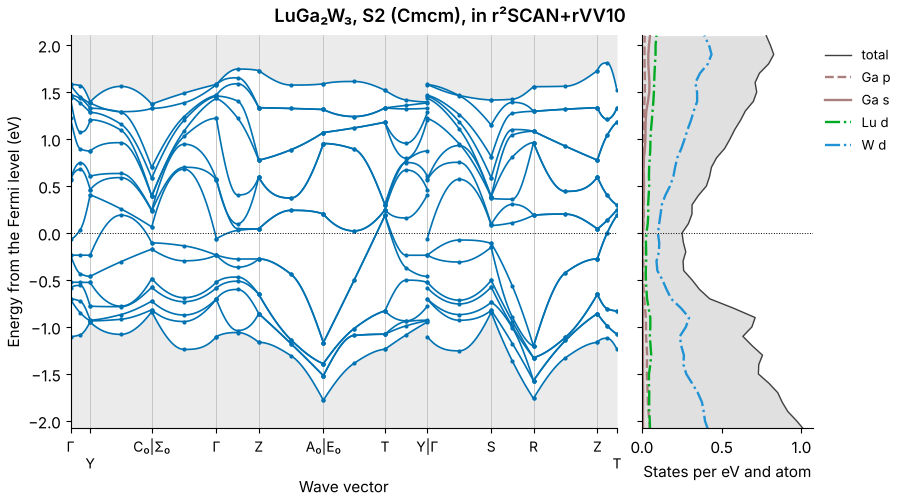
Bands and density of states of S2, in its cell of 24 atoms. It is a metal. Dots are calculated levels and lines join them in order of energy; only 16 bands round the Fermi level were kept, and any others lie in the grey areas.

S3, an ordered state, has 48 atoms in the cell that was calculated.
Its relaxation, from the learned potential's structure, with the volume in Å³/atom, the pressure in GPa, the largest force in eV/Å and the energy in meV/atom above the last step's:
17.038 +0.57 0.004 +0.11
17.096 -0.01 0.007 0.00
Relaxed:
P-1; a 6.568, b 9.396, c 14.287, α 87.7, β 83.4, γ 69.5
Lu 2i 0.276 0.374 0.149
Lu 2i 0.475 0.120 0.857
Lu 2i 0.026 0.874 0.148
Lu 2i 0.223 0.626 0.852
Ga 2i 0.633 0.125 0.213
Ga 2i 0.295 0.873 0.961
Ga 2i 0.115 0.374 0.788
Ga 2i 0.383 0.626 0.212
Ga 2i 0.885 0.624 0.038
Ga 2i 0.472 0.624 0.038
Ga 2i 0.136 0.125 0.213
Ga 2i 0.851 0.873 0.961
W 2i 0.188 0.375 0.498
W 2i 0.478 0.375 0.339
W 2i 0.273 0.125 0.661
W 2i 0.562 0.125 0.502
W 2i 0.350 0.125 0.351
W 2i 0.400 0.375 0.650
W 2i 0.938 0.875 0.498
W 2i 0.228 0.875 0.339
W 2i 0.022 0.625 0.661
W 2i 0.312 0.625 0.501
W 2i 0.100 0.625 0.350
W 2i 0.150 0.875 0.649
Lu has 14 or 15 neighbours at 2.87–3.66 Å (uncounted ones from 3.26); Ga has 9 or 10 neighbours at 2.47–3.32 Å (uncounted ones from 2.92); W has 10 to 14 neighbours at 2.55–3.29 Å (uncounted ones from 3.28).

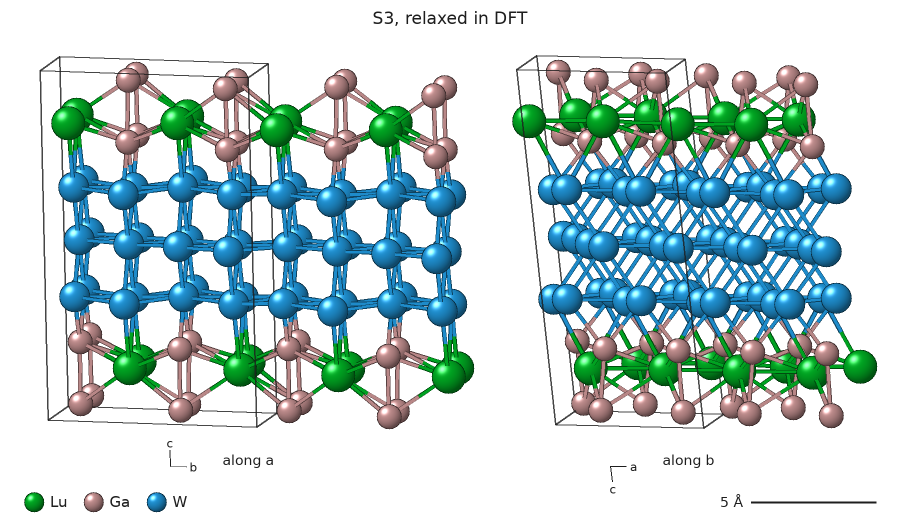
S3, relaxed in DFT, seen along a (left) and along b (right), with its conventional cell outlined.

Volume 17.10 Å³/atom. Energy +4.2 meV/atom above DFT's lowest, where the learned potential had +3.5 above its own lowest of these.
On the final k-mesh, 6×4×3, the largest force is 0.047 eV/Å.
It is a metal, with 0.269 states per eV and atom at the Fermi level, whose weight in the atoms' spheres is 60% W d, 22% Lu d and 5% Ga p.
The relaxation and the bands in r²SCAN+rVV10 took 18560 s on 16 CPU cores (AMD EPYC), not counting earlier runs of it.
The density of states per eV and atom, smeared by 0.1 eV, against the energy in eV from the Fermi level. An orbital's share counts only what lies in the atoms' spheres. Energies with no states are left out. Columns: total, Ga s, Ga p, Lu d, Lu f, W s, W d.
-8.0: 0.20 0.07 0.00 0.01 0.00 0.02 0.01
-7.8: 0.19 0.06 0.00 0.01 0.00 0.02 0.01
-7.6: 0.24 0.08 0.01 0.01 0.00 0.03 0.01
-7.4: 0.18 0.06 0.00 0.00 0.00 0.02 0.01
-7.2: 0.15 0.04 0.00 0.00 0.00 0.02 0.01
-7.0: 0.17 0.05 0.01 0.00 0.00 0.03 0.01
-6.8: 0.16 0.04 0.00 0.00 0.00 0.02 0.01
-6.6: 0.21 0.05 0.01 0.00 0.00 0.03 0.02
-6.4: 0.23 0.04 0.01 0.00 0.00 0.05 0.03
-6.2: 0.18 0.03 0.01 0.00 0.00 0.03 0.02
-6.0: 0.25 0.02 0.01 0.00 0.01 0.05 0.04
-5.8: 0.33 0.02 0.01 0.00 0.01 0.07 0.07
-5.6: 0.36 0.02 0.01 0.00 0.02 0.06 0.09
-5.4: 0.60 0.03 0.02 0.01 0.11 0.08 0.12
-5.2: 3.29 0.02 0.02 0.01 2.77 0.07 0.14
-5.0: 8.31 0.02 0.02 0.01 7.77 0.06 0.16
-4.8: 1.34 0.02 0.02 0.01 0.81 0.05 0.18
-4.6: 0.67 0.02 0.02 0.01 0.06 0.05 0.22
-4.4: 0.75 0.03 0.02 0.01 0.03 0.05 0.27
-4.2: 0.46 0.02 0.02 0.01 0.01 0.03 0.16
-4.0: 0.45 0.02 0.02 0.01 0.01 0.02 0.16
-3.8: 0.44 0.02 0.02 0.01 0.01 0.01 0.16
-3.6: 0.53 0.01 0.02 0.01 0.00 0.01 0.22
-3.4: 0.59 0.01 0.02 0.01 0.00 0.01 0.27
-3.2: 0.77 0.01 0.03 0.01 0.00 0.01 0.35
-3.0: 0.79 0.01 0.04 0.02 0.00 0.00 0.35
-2.8: 0.96 0.01 0.05 0.03 0.00 0.01 0.42
-2.6: 1.03 0.01 0.05 0.03 0.00 0.01 0.44
-2.4: 0.96 0.01 0.04 0.03 0.00 0.01 0.41
-2.2: 0.95 0.01 0.05 0.04 0.00 0.01 0.39
-2.0: 1.02 0.01 0.05 0.05 0.00 0.01 0.41
-1.8: 0.98 0.01 0.04 0.04 0.00 0.01 0.41
-1.6: 0.77 0.01 0.03 0.04 0.00 0.01 0.33
-1.4: 0.76 0.01 0.03 0.05 0.00 0.01 0.30
-1.2: 0.69 0.00 0.03 0.05 0.00 0.01 0.26
-1.0: 0.65 0.00 0.03 0.05 0.00 0.01 0.24
-0.8: 0.61 0.01 0.02 0.05 0.00 0.01 0.23
-0.6: 0.43 0.00 0.02 0.03 0.00 0.00 0.16
-0.4: 0.45 0.00 0.01 0.04 0.00 0.00 0.18
-0.2: 0.39 0.00 0.01 0.04 0.00 0.00 0.15
0.0: 0.25 0.00 0.01 0.04 0.00 0.00 0.09
0.2: 0.22 0.01 0.01 0.03 0.00 0.00 0.07
0.4: 0.23 0.01 0.01 0.03 0.00 0.00 0.09
0.6: 0.38 0.01 0.01 0.04 0.00 0.01 0.17
0.8: 0.54 0.02 0.01 0.05 0.00 0.01 0.26
1.0: 0.56 0.02 0.02 0.05 0.00 0.01 0.28
1.2: 0.60 0.02 0.01 0.05 0.00 0.01 0.30
1.4: 0.61 0.03 0.02 0.05 0.00 0.01 0.31
1.6: 0.69 0.04 0.02 0.06 0.00 0.01 0.37
1.8: 0.76 0.04 0.02 0.07 0.00 0.01 0.39
2.0: 0.72 0.04 0.02 0.08 0.00 0.01 0.37
2.2: 0.73 0.04 0.02 0.10 0.00 0.01 0.36
2.4: 0.92 0.06 0.02 0.13 0.00 0.01 0.45
2.6: 0.96 0.07 0.02 0.14 0.01 0.01 0.47
2.8: 0.90 0.06 0.02 0.13 0.00 0.01 0.44

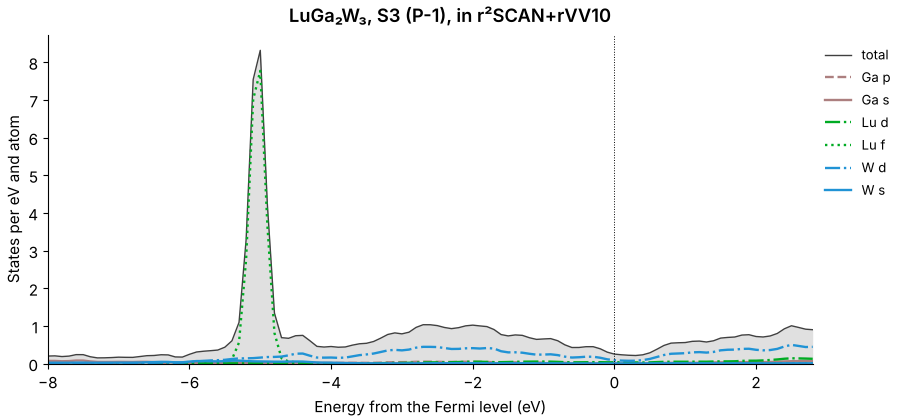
Density of states of S3, smeared by 0.1 eV. It is a metal. No bands along a path were calculated for this cell of 48 atoms.

S4, an ordered state, has 48 atoms in the cell that was calculated.
Its relaxation, from the learned potential's structure, with the volume in Å³/atom, the pressure in GPa, the largest force in eV/Å and the energy in meV/atom above the last step's:
17.235 -1.50 0.178 +0.93
17.089 -0.09 0.040 -0.22
17.070 +0.20 0.011 -0.24
17.087 -0.14 0.006 -0.26
17.080 +2.22 0.018 -0.26
17.087 -0.28 0.007 -0.26
17.086 -0.16 0.004 -0.26
17.086 +1.79 0.005 -0.25
17.086 +6.51 0.005 -0.26
17.086 +1.03 0.105 -0.21
17.086 -0.09 0.051 +0.03
17.080 -0.08 0.021 0.00
Relaxed:
C2/m; a 17.591, b 6.566, c 15.651, α 90.0, β 114.9, γ 90.0
Lu 4i 0.742 0.000 0.148
Lu 4i 0.007 0.500 0.851
Lu 4i 0.743 0.500 0.149
Lu 4i 0.007 0.000 0.857
Ga 8j 0.892 0.749 0.212
Ga 8j 0.422 0.779 0.961
Ga 8j 0.358 0.748 0.788
Ga 8j 0.174 0.793 0.962
W 4i 0.125 0.000 0.500
W 8j 0.815 0.750 0.340
W 4i 0.306 0.000 0.650
W 4f 0.250 0.750 0.500
W 4i 0.943 0.000 0.349
W 8j 0.935 0.249 0.660
W 4h 0.000 0.750 0.500
W 4i 0.125 0.500 0.500
W 4i 0.306 0.500 0.650
W 4i 0.944 0.500 0.349
Lu has 14 or 15 neighbours at 2.87–3.65 Å (uncounted ones from 3.26); Ga has 9 or 10 neighbours at 2.47–3.32 Å (uncounted ones from 2.90); W has 10 to 14 neighbours at 2.54–3.29 Å (uncounted ones from 3.28).

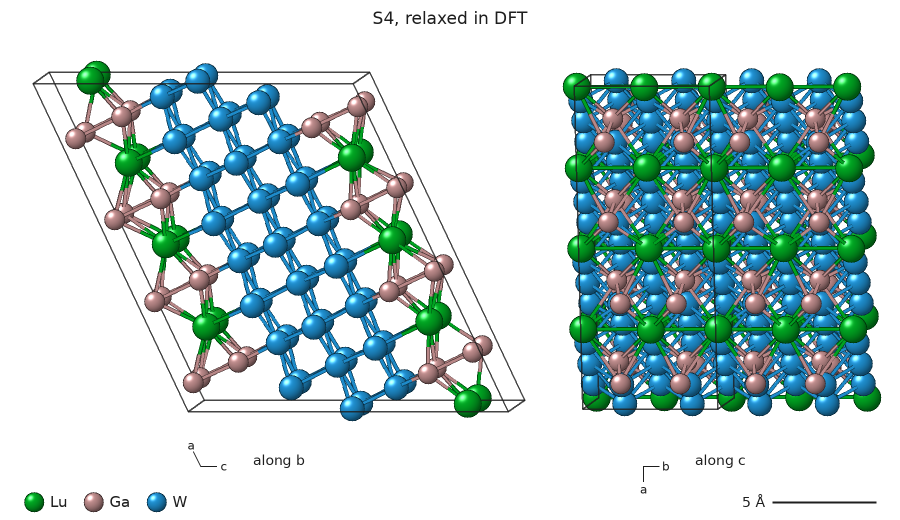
S4, relaxed in DFT, seen along b (left) and along c (right), with its conventional cell outlined.

Volume 17.08 Å³/atom. Energy +4.4 meV/atom above DFT's lowest, where the learned potential had +5.4 above its own lowest of these.
On the final k-mesh, 6×4×3, the largest force is 0.033 eV/Å.
It is a metal, with 0.258 states per eV and atom at the Fermi level, whose weight in the atoms' spheres is 60% W d, 20% Lu d, 6% Ga p and 3% Ga s.
The relaxation and the bands in r²SCAN+rVV10 took 22005 s on 60 CPU cores (Intel(R) Xeon(R) Processor), not counting earlier runs of it.
The density of states per eV and atom, smeared by 0.1 eV, against the energy in eV from the Fermi level. An orbital's share counts only what lies in the atoms' spheres. Energies with no states are left out. Columns: total, Ga s, Ga p, Lu d, Lu f, W s, W d.
-8.0: 0.20 0.07 0.00 0.01 0.00 0.02 0.01
-7.8: 0.18 0.06 0.00 0.01 0.00 0.02 0.01
-7.6: 0.24 0.08 0.01 0.01 0.00 0.02 0.01
-7.4: 0.18 0.05 0.00 0.00 0.00 0.03 0.01
-7.2: 0.15 0.04 0.00 0.00 0.00 0.02 0.01
-7.0: 0.16 0.04 0.00 0.00 0.00 0.02 0.01
-6.8: 0.19 0.05 0.01 0.00 0.00 0.03 0.01
-6.6: 0.23 0.04 0.01 0.00 0.00 0.04 0.02
-6.4: 0.22 0.04 0.01 0.00 0.00 0.04 0.03
-6.2: 0.16 0.02 0.01 0.00 0.00 0.03 0.02
-6.0: 0.27 0.02 0.01 0.00 0.01 0.06 0.05
-5.8: 0.36 0.02 0.01 0.00 0.01 0.07 0.08
-5.6: 0.44 0.02 0.01 0.01 0.02 0.07 0.10
-5.4: 0.65 0.03 0.01 0.01 0.17 0.07 0.12
-5.2: 4.68 0.02 0.02 0.01 4.16 0.06 0.15
-5.0: 7.15 0.02 0.02 0.01 6.61 0.05 0.17
-4.8: 1.07 0.02 0.02 0.01 0.45 0.06 0.21
-4.6: 0.71 0.02 0.02 0.01 0.05 0.06 0.24
-4.4: 0.57 0.02 0.02 0.01 0.02 0.04 0.20
-4.2: 0.41 0.02 0.02 0.01 0.01 0.02 0.14
-4.0: 0.51 0.02 0.02 0.01 0.01 0.02 0.18
-3.8: 0.46 0.01 0.02 0.01 0.01 0.01 0.17
-3.6: 0.60 0.01 0.02 0.01 0.00 0.01 0.26
-3.4: 0.64 0.01 0.02 0.01 0.00 0.01 0.30
-3.2: 0.73 0.01 0.03 0.02 0.00 0.00 0.33
-3.0: 0.85 0.01 0.04 0.02 0.00 0.00 0.38
-2.8: 1.01 0.01 0.05 0.03 0.00 0.01 0.45
-2.6: 0.97 0.01 0.05 0.03 0.00 0.01 0.42
-2.4: 0.99 0.01 0.05 0.04 0.00 0.01 0.41
-2.2: 0.91 0.01 0.04 0.04 0.00 0.01 0.36
-2.0: 1.04 0.01 0.05 0.05 0.00 0.01 0.42
-1.8: 0.91 0.01 0.04 0.04 0.00 0.01 0.40
-1.6: 0.77 0.01 0.03 0.04 0.00 0.01 0.31
-1.4: 0.69 0.01 0.03 0.05 0.00 0.01 0.24
-1.2: 0.71 0.01 0.03 0.06 0.00 0.01 0.25
-1.0: 0.70 0.01 0.03 0.05 0.00 0.01 0.27
-0.8: 0.62 0.01 0.02 0.04 0.00 0.01 0.25
-0.6: 0.41 0.00 0.01 0.03 0.00 0.00 0.17
-0.4: 0.36 0.00 0.01 0.04 0.00 0.00 0.14
-0.2: 0.28 0.00 0.01 0.03 0.00 0.00 0.10
0.0: 0.25 0.01 0.01 0.03 0.00 0.00 0.09
0.2: 0.26 0.01 0.01 0.03 0.00 0.00 0.10
0.4: 0.33 0.01 0.01 0.04 0.00 0.00 0.14
0.6: 0.41 0.01 0.01 0.04 0.00 0.01 0.19
0.8: 0.49 0.02 0.01 0.05 0.00 0.01 0.23
1.0: 0.54 0.02 0.01 0.05 0.00 0.01 0.27
1.2: 0.57 0.02 0.01 0.05 0.00 0.01 0.28
1.4: 0.63 0.03 0.01 0.06 0.00 0.01 0.32
1.6: 0.75 0.04 0.02 0.07 0.00 0.01 0.38
1.8: 0.78 0.04 0.02 0.08 0.00 0.01 0.40
2.0: 0.76 0.04 0.02 0.09 0.00 0.01 0.39
2.2: 0.77 0.05 0.02 0.10 0.00 0.01 0.39
2.4: 0.90 0.05 0.02 0.12 0.00 0.01 0.45
2.6: 0.89 0.06 0.02 0.13 0.00 0.01 0.44
2.8: 0.92 0.06 0.02 0.12 0.00 0.01 0.47

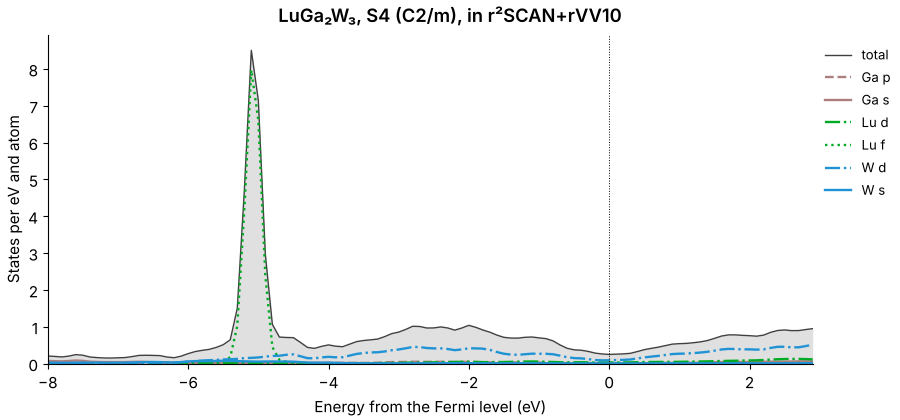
Density of states of S4, smeared by 0.1 eV. It is a metal. No bands along a path were calculated for this cell of 48 atoms.
